# Growing a film: the amorphous limit and substrates: Rb3SrCaCdCl9, polymorph F4

The nominal charges in Rb3SrCaCdCl9 are Rb +1, Sr +2, Ca +2, Cd +2 and Cl -1.

Five copies of S1, of 120 atoms each, were melted in the learned potential at 2000 K, which is superheated and no melting point, and held there for 8 ps. Each liquid was relaxed as it stood, and also cooled from 1500 to 400 K at 34.4 K/ps and then relaxed.

To melt it, the crystal was expanded and heated in steps. The slowest element's mean square displacement in each step, as the median of the five, and then in each held liquid over its second half:
```
1200 K  0.49 Å²
1600 K  1.66 Å²
2000 K  8.43 Å²
in the liquids: 11.4 8.8 7.7 12.7 10.8 Å²
```

Energies in meV/atom at 0 K. Strongest Bragg peak (S1 has 0.73; above 0.5 not counted as a glass). Share of the nominal anions bonded to another one.
```
melt  quench   E - E(S1)  V/V(S1)  Bragg peak  paired anions
   1  at once      +65.5     1.03        0.12           0.00
   2  at once      +83.4     1.06        0.14           0.00
   3  at once      +77.0     1.08        0.21           0.00
   4  at once      +80.4     1.06        0.14           0.00
   5  at once      +75.4     1.09        0.13           0.00
   1  cooled       +65.2     1.08        0.13           0.00
   2  cooled       +73.9     1.10        0.13           0.00
   3  cooled       +64.6     1.09        0.12           0.00
   4  cooled       +60.2     1.05        0.19           0.00
   5  cooled       +60.6     1.06        0.15           0.00
at once: 5 glasses, lowest +65.5, mean +76.3, standard deviation 6.8
cooled: 5 glasses, lowest +60.2, mean +64.9, standard deviation 5.5
```

The samples are small and were cooled in picoseconds, so a real amorphous film would lie lower, and the limit is an upper bound. The standard deviation is between melts, and leaves out the error of the potential. Only lattices were compared, with nothing calculated of the interface or of reactions at it. Matches in large cells often arise by chance.

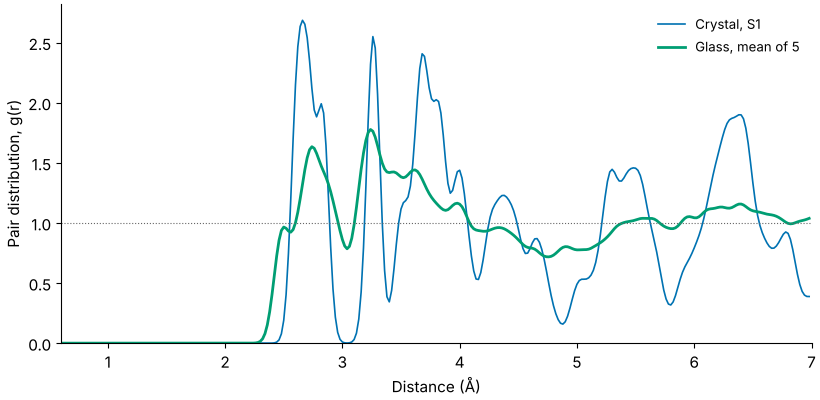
The pair distribution of all atoms in S1 and in the cooled glasses, broadened by 0.05 Å.

Each close polymorph's matches follow. Planes are indexed in the conventional cell on the first line, and a positive strain stretches the film.

```
F4: C2, a b c 10.440 21.927 16.512, angles 90.0 108.4 90.0, from DFT, at this ordering's positions with shared sites taken as one
substrate  face        film plane  cells, film:substrate  area (Å²)  film's strains (%)
LaAlO3     (0 1 -1 2)  (0 0 1)                       1:4      114.4  +2.34 -2.38
substrates that match: 1 of 29
```

```
F1: P-1, a b c 10.582 12.939 14.976, angles 72.5 88.4 66.6, from DFT, at this ordering's positions with shared sites taken as one
substrates that match: 0 of 29
```

```
F3: C2/c, a b c 38.931 7.561 12.847, angles 90.0 108.7 90.0, from DFT, at this ordering's positions with shared sites taken as one
substrate  face        film plane  cells, film:substrate  area (Å²)  film's strains (%)
BaF2       (1 1 1)     (1 0 0)                       1:6       98.8  +1.81 -0.12
Cu         (1 1 1)     (1 0 0)                      1:18       98.8  +1.84 -0.10
Pt         (1 1 1)     (1 0 0)                      1:14       93.6  -0.91 -2.79
substrates that match: 3 of 29
```

```
S1112: P1, a b c 10.579 10.651 17.565, angles 72.5 72.6 89.8, from DFT
substrate  face        film plane  cells, film:substrate  area (Å²)  film's strains (%)
MgO        (0 0 1)     (0 0 1)                      1:13      113.9  +0.95 +0.16
LaAlO3     (0 1 -1 2)  (0 0 1)                       1:4      114.4  +1.06 +0.42
CaF2       (0 0 1)     (0 0 1)                       1:8      117.2  +2.38 +1.58
Si         (0 0 1)     (0 0 1)                       1:8      118.1  +2.79 +1.99
GaP        (0 0 1)     (0 0 1)                       1:8      118.3  +2.88 +2.08
substrates that match: 5 of 29
```

```
S1117: P1, a b c 10.554 10.649 17.577, angles 72.4 72.9 89.7, from DFT
substrate  face        film plane  cells, film:substrate  area (Å²)  film's strains (%)
MgO        (0 0 1)     (0 0 1)                      1:13      113.9  +1.20 +0.17
LaAlO3     (0 1 -1 2)  (0 0 1)                       1:4      114.4  +1.31 +0.43
CaF2       (0 0 1)     (0 0 1)                       1:8      117.2  +2.63 +1.59
substrates that match: 3 of 29
```

```
S1114: P1, a b c 10.537 10.604 17.662, angles 72.6 72.9 89.9, from DFT
substrate  face        film plane  cells, film:substrate  area (Å²)  film's strains (%)
KBr        (0 0 1)     (0 0 1)                       1:5      106.8  -1.90 -2.54
CdTe       (0 0 1)     (0 0 1)                       1:5      106.4  -2.10 -2.74
Au         (1 1 1)     (0 0 1)                      1:15      109.3  +0.78 -2.90
MgO        (0 0 1)     (0 0 1)                      1:13      113.9  +1.31 +0.65
LaAlO3     (0 1 -1 2)  (0 0 1)                       1:4      114.4  +1.42 +0.92
CaF2       (0 0 1)     (0 0 1)                       1:8      117.2  +2.75 +2.08
substrates that match: 6 of 29
```

```
S1094: P1, a b c 10.536 10.591 17.658, angles 72.6 72.7 89.9, from DFT
substrate  face        film plane  cells, film:substrate  area (Å²)  film's strains (%)
KBr        (0 0 1)     (0 0 1)                       1:5      106.8  -1.88 -2.42
CdTe       (0 0 1)     (0 0 1)                       1:5      106.4  -2.09 -2.62
Au         (1 1 1)     (0 0 1)                      1:15      109.3  +0.84 -2.82
MgF2       (0 0 1)     (0 0 1)                       1:5      105.6  -2.46 -3.00
MgO        (0 0 1)     (0 0 1)                      1:13      113.9  +1.33 +0.77
LaAlO3     (0 1 -1 2)  (0 0 1)                       1:4      114.4  +1.43 +1.03
substrates that match: 7 of 29, the first 6 shown
```

```
S1102: P1, a b c 10.499 10.697 17.489, angles 72.3 73.6 90.0, from DFT
substrate  face        film plane  cells, film:substrate  area (Å²)  film's strains (%)
MgO        (0 0 1)     (0 0 1)                      1:13      113.9  +1.67 -0.21
LaAlO3     (0 1 -1 2)  (0 0 1)                       1:4      114.4  +1.77 +0.05
substrates that match: 2 of 29
```

```
F2: P-1, a b c 7.059 13.208 18.931, angles 92.1 96.9 100.4, from DFT, at this ordering's positions with shared sites taken as one
substrate  face        film plane  cells, film:substrate  area (Å²)  film's strains (%)
KTaO3      (1 1 0)     (0 0 1)                       1:4       89.7  +0.11 -2.31
Ge         (1 1 0)     (0 0 1)                       1:4       90.4  +0.51 -1.91
GaAs       (1 1 0)     (0 0 1)                       1:4       90.3  +0.43 -1.99
substrates that match: 3 of 29
```

```
S891: P1, a b c 9.775 12.194 15.876, angles 100.4 96.8 111.0, from DFT
substrate  face        film plane  cells, film:substrate  area (Å²)  film's strains (%)
MgO        (1 1 0)     (0 0 1)                       1:9      111.5  +0.60 -0.37
Pt         (1 1 1)     (0 0 1)                      1:17      113.6  +2.81 -0.71
substrates that match: 2 of 29
```

Those substrates' conventional cells, in Å, as relaxed in r²SCAN+rVV10:
```
LaAlO3   R-3c      5.351 5.351 13.075
BaF2     Fm-3m     6.166 6.166 6.166
Cu       Fm-3m     3.561 3.561 3.561
Pt       Fm-3m     3.929 3.929 3.929
MgO      Fm-3m     4.187 4.187 4.187
CaF2     Fm-3m     5.413 5.413 5.413
Si       Fd-3m     5.434 5.434 5.434
GaP      F-43m     5.439 5.439 5.439
KBr      Fm-3m     6.537 6.537 6.537
CdTe     F-43m     6.523 6.523 6.523
Au       Fm-3m     4.103 4.103 4.103
MgF2     P4_2/mnm  4.595 4.595 3.030
KTaO3    Pm-3m     3.982 3.982 3.982
Ge       Fd-3m     5.654 5.654 5.654
GaAs     F-43m     5.649 5.649 5.649
```
